# The orderings of ScTl8FeBr12Cl2 on framework F1

The nominal charges in ScTl8FeBr12Cl2 are Sc +3, Tl +1, Fe +3, Br -1 and Cl -1. This lists ways in which its elements can be arranged on one framework, each relaxed, atoms and cell together. These energies come from a learned interatomic potential, not from DFT, and are for static structures at zero pressure.

Framework F1 was taken from state S1. In its cell of 48 atoms, Cl and Br share sites and Sc and Fe share sites, which gives 122850 arrangements. With the shared sites taken as alike it has space group P21/m, and 4 symmetry operations map the cell on itself. 3680 distinct ones were relaxed. A lattice cluster expansion proposed most of them, by importance sampling, but every energy is the potential's own.

The mean cell, in Å and degrees: a 7.116, b 13.287, c 15.731, α 90.0, β 90.0, γ 90.7
Its other atoms, in fractional coordinates:
Tl 0.697 0.603 0.456
Tl 0.257 0.043 0.445
Tl 0.259 0.039 0.067
Tl 0.691 0.600 0.058
Tl 0.303 0.397 0.957
Tl 0.742 0.957 0.946
Tl 0.742 0.960 0.568
Tl 0.310 0.400 0.559
Tl 0.724 0.897 0.256
Tl 0.955 0.453 0.256
Tl 0.275 0.103 0.758
Tl 0.046 0.547 0.757
Tl 0.446 0.202 0.257
Tl 0.243 0.735 0.257
Tl 0.553 0.798 0.758
Tl 0.756 0.264 0.758
The shared sites:
1 0.523 0.191 0.941
2 0.990 0.843 0.423
3 0.009 0.156 0.924
4 0.476 0.809 0.441
5 0.806 0.252 0.030
6 0.195 0.747 0.530
7 0.189 0.744 0.984
8 0.812 0.256 0.484
9 0.161 0.591 0.431
10 0.753 0.098 0.388
11 0.743 0.096 0.124
12 0.155 0.590 0.082
13 0.841 0.408 0.931
14 0.247 0.900 0.890
15 0.257 0.905 0.624
16 0.843 0.412 0.584
17 0.102 0.286 0.118
18 0.472 0.807 0.071
19 0.381 0.632 0.885
20 0.898 0.714 0.618
21 0.013 0.159 0.590
22 0.108 0.292 0.397
23 0.986 0.841 0.090
24 0.616 0.365 0.129
25 0.894 0.709 0.898
26 0.526 0.192 0.572
27 0.385 0.635 0.630
28 0.620 0.369 0.384
29 0.702 0.027 0.757
30 0.295 0.347 0.758
31 0.297 0.973 0.256
32 0.704 0.653 0.257

Each line gives the elements on the shared sites in that order, the space group before relaxing if it isn't P1, the number of arrangements that symmetry makes the same as this one, the relaxed volume in Å³/atom, and the energy in meV per atom above the lowest state of ScTl8FeBr12Cl2 that the search found. These are the 100 lowest of the 3680, in no order.

Br Cl Cl Br Sc Sc Fe Fe Cl Br Br Br Br Br Br Br Br Br Br Cl Br Br Br Br Br Br Br Br Br Br Br Br, ×4, 30.89, +1.4
Cl Cl Cl Br Sc Sc Fe Fe Br Br Br Br Br Br Br Br Cl Br Br Br Br Br Br Br Br Br Br Br Br Br Br Br, ×4, 30.85, +0.4
Cl Br Cl Br Sc Sc Fe Fe Br Br Br Br Br Br Br Br Br Br Br Cl Br Br Br Br Br Br Cl Br Br Br Br Br, ×4, 30.90, +1.3
Cl Br Br Br Fe Fe Sc Sc Br Br Br Br Br Br Br Br Br Br Br Br Cl Cl Cl Br Br Br Br Br Br Br Br Br, ×4, 30.85, +1.4
Br Cl Br Cl Fe Sc Sc Fe Br Br Br Br Br Br Br Br Br Br Cl Br Br Br Br Br Br Br Cl Br Br Br Br Br, ×4, 30.93, +1.4
Br Cl Br Cl Fe Sc Sc Fe Br Br Br Br Br Br Br Br Br Cl Br Br Br Br Cl Br Br Br Br Br Br Br Br Br, Pm, ×2, 30.86, +0.3
Br Br Br Br Fe Fe Sc Sc Br Br Br Br Br Br Br Br Br Cl Br Br Cl Br Cl Br Br Br Br Cl Br Br Br Br, ×4, 30.89, +0.3
Cl Br Cl Br Sc Fe Fe Sc Br Br Br Br Br Br Br Br Br Br Br Br Br Cl Br Br Br Cl Br Br Br Br Br Br, ×4, 30.86, +1.1
Cl Cl Cl Br Sc Sc Fe Fe Br Br Cl Br Br Br Br Br Br Br Br Br Br Br Br Br Br Br Br Br Br Br Br Br, ×4, 30.91, +0.9
Cl Br Cl Br Sc Fe Sc Fe Br Br Br Br Br Br Br Br Br Br Br Br Br Br Cl Br Cl Br Br Br Br Br Br Br, ×4, 30.85, +0.8
Br Cl Br Br Fe Sc Fe Sc Br Br Br Br Br Br Br Br Br Br Br Cl Cl Br Br Br Br Br Br Cl Br Br Br Br, ×4, 30.88, +1.1
Br Br Br Br Fe Fe Sc Sc Br Br Br Br Br Br Br Cl Br Cl Br Br Cl Br Cl Br Br Br Br Br Br Br Br Br, ×4, 30.92, +1.2
Br Br Cl Br Sc Fe Sc Fe Br Br Br Br Br Br Br Br Br Br Cl Br Br Br Cl Cl Br Br Br Br Br Br Br Br, P-1, ×2, 30.90, +1.0
Br Br Br Br Sc Fe Fe Sc Br Br Br Br Br Br Br Br Cl Br Br Br Cl Br Br Br Br Cl Br Cl Br Br Br Br, ×4, 30.89, +1.5
Cl Br Cl Cl Sc Sc Fe Fe Br Br Br Br Br Br Br Br Br Br Br Br Br Br Br Br Br Br Cl Br Br Br Br Br, ×4, 30.90, +0.9
Br Br Br Cl Fe Sc Fe Sc Br Br Br Br Br Br Br Br Br Br Br Br Cl Br Br Br Br Cl Br Cl Br Br Br Br, ×4, 30.89, +1.5
Cl Br Cl Cl Sc Sc Fe Fe Br Br Br Br Br Br Br Br Br Br Br Cl Br Br Br Br Br Br Br Br Br Br Br Br, ×4, 30.85, +1.1
Cl Cl Br Cl Sc Sc Fe Fe Br Br Br Br Br Br Cl Br Br Br Br Br Br Br Br Br Br Br Br Br Br Br Br Br, ×4, 30.91, +1.5
Br Cl Cl Br Sc Sc Fe Fe Br Br Br Br Br Br Cl Br Cl Br Br Br Br Br Br Br Br Br Br Br Br Br Br Br, ×4, 30.89, +1.3
Br Cl Br Br Fe Sc Sc Fe Br Br Br Br Br Br Br Br Br Cl Br Br Br Br Cl Br Cl Br Br Br Br Br Br Br, ×4, 30.84, +0.7
Br Cl Cl Br Sc Sc Fe Fe Br Br Br Br Br Br Cl Br Br Br Br Br Br Br Br Cl Br Br Br Br Br Br Br Br, ×4, 30.94, +1.3
Br Br Cl Br Sc Fe Sc Fe Br Br Br Br Br Br Br Br Br Cl Br Br Cl Br Cl Br Br Br Br Br Br Br Br Br, ×4, 30.84, +1.4
Br Br Br Br Fe Fe Sc Sc Br Cl Br Br Br Br Br Br Br Cl Br Br Cl Br Cl Br Br Br Br Br Br Br Br Br, ×4, 30.92, +1.0
Br Cl Br Br Fe Sc Fe Sc Br Br Br Br Br Br Br Br Br Br Br Br Cl Cl Br Br Br Br Br Cl Br Br Br Br, ×4, 30.88, +1.1
Br Cl Br Br Fe Sc Sc Fe Br Br Br Br Br Br Br Br Br Br Br Br Cl Br Cl Br Cl Br Br Br Br Br Br Br, ×4, 30.83, +1.2
Br Cl Br Br Fe Sc Sc Fe Br Br Br Br Br Br Br Br Br Br Cl Br Br Br Cl Br Br Br Cl Br Br Br Br Br, Pm, ×2, 30.89, +0.8
Br Cl Br Br Fe Sc Sc Fe Br Br Br Br Br Br Br Br Br Br Br Br Cl Br Cl Br Br Br Cl Br Br Br Br Br, ×4, 30.85, +1.2
Cl Cl Br Cl Sc Sc Fe Fe Br Br Br Br Br Br Br Br Br Br Br Br Br Br Br Br Br Br Cl Br Br Br Br Br, ×4, 30.89, +0.9
Br Cl Br Br Fe Sc Fe Sc Br Br Br Br Br Br Br Br Br Br Br Br Cl Cl Br Br Br Cl Br Br Br Br Br Br, ×4, 30.85, +0.9
Br Br Cl Br Sc Fe Fe Sc Br Cl Br Br Br Br Br Br Br Br Br Br Cl Br Br Cl Br Br Br Br Br Br Br Br, ×4, 30.93, +1.5
Br Br Cl Br Sc Fe Fe Sc Br Br Br Br Br Br Br Br Cl Br Br Br Br Br Br Cl Br Cl Br Br Br Br Br Br, ×4, 30.89, +1.2
Br Br Br Br Fe Fe Sc Sc Br Br Br Cl Br Br Br Br Br Br Cl Br Cl Br Cl Br Br Br Br Br Br Br Br Br, ×4, 30.93, +1.4
Br Br Br Br Fe Fe Sc Sc Br Br Br Br Br Br Br Br Br Br Cl Br Cl Br Cl Br Br Br Br Cl Br Br Br Br, P21, ×2, 30.90, +0.6
Br Br Br Cl Fe Sc Sc Fe Br Br Br Br Br Br Br Br Br Cl Cl Br Br Br Cl Br Br Br Br Br Br Br Br Br, ×4, 30.90, +1.0
Br Br Cl Br Fe Fe Sc Sc Br Br Br Br Br Br Br Br Br Br Cl Br Cl Br Cl Br Br Br Br Br Br Br Br Br, ×4, 30.88, +1.1
Cl Br Cl Br Sc Fe Fe Sc Br Br Br Br Br Br Br Br Br Br Br Br Br Cl Br Br Br Br Br Cl Br Br Br Br, ×4, 30.90, +1.4
Br Cl Br Br Fe Sc Sc Fe Br Br Br Br Br Cl Br Br Br Br Cl Br Br Br Cl Br Br Br Br Br Br Br Br Br, ×4, 30.91, +1.4
Cl Cl Cl Br Sc Sc Fe Fe Br Br Br Br Br Br Br Br Br Br Br Br Br Br Br Br Br Br Br Cl Br Br Br Br, ×4, 30.90, +1.5
Br Br Br Br Fe Fe Sc Sc Br Cl Br Br Br Br Br Br Br Br Br Br Cl Br Cl Br Br Br Br Cl Br Br Br Br, ×4, 30.93, +1.2
Br Cl Br Cl Fe Sc Sc Fe Br Br Br Br Br Br Br Br Br Br Br Br Cl Br Cl Br Br Br Br Br Br Br Br Br, ×4, 30.84, +1.0
Br Cl Cl Cl Sc Sc Fe Fe Br Br Br Br Br Br Br Br Br Br Br Br Br Br Br Br Br Cl Br Br Br Br Br Br, ×4, 30.87, +1.2
Br Cl Cl Br Sc Sc Fe Fe Br Br Br Br Br Br Br Br Cl Br Br Cl Br Br Br Br Br Br Br Br Br Br Br Br, P21, ×2, 30.84, +0.5
Br Cl Br Cl Fe Sc Fe Sc Br Br Br Br Br Br Br Br Br Br Br Br Cl Br Br Br Br Cl Br Br Br Br Br Br, P-1, ×2, 30.86, +0.5
Br Br Cl Br Sc Fe Sc Fe Br Br Cl Br Br Br Br Br Br Cl Br Br Br Br Cl Br Br Br Br Br Br Br Br Br, ×4, 30.92, +1.5
Br Br Cl Br Sc Fe Sc Fe Br Br Br Br Br Br Br Br Br Cl Br Br Br Br Cl Cl Br Br Br Br Br Br Br Br, ×4, 30.89, +0.9
Br Cl Br Br Fe Sc Sc Fe Br Br Br Br Br Br Br Br Br Br Cl Cl Br Br Cl Br Br Br Br Br Br Br Br Br, ×4, 30.85, +0.9
Br Cl Br Br Fe Fe Sc Sc Br Br Br Br Br Br Br Br Br Br Br Br Cl Br Cl Br Br Cl Br Br Br Br Br Br, ×4, 30.86, +0.9
Cl Cl Br Br Sc Sc Fe Fe Br Br Br Br Br Br Br Br Cl Br Br Br Br Br Br Cl Br Br Br Br Br Br Br Br, ×4, 30.90, +1.3
Br Cl Cl Br Fe Sc Sc Fe Br Br Br Br Br Br Br Br Br Br Br Br Br Br Cl Br Br Br Cl Br Br Br Br Br, ×4, 30.85, +1.3
Cl Cl Cl Br Sc Sc Fe Fe Br Br Br Br Cl Br Br Br Br Br Br Br Br Br Br Br Br Br Br Br Br Br Br Br, ×4, 30.91, +1.2
Cl Br Br Br Sc Fe Fe Sc Br Br Br Br Br Br Br Br Br Br Br Br Cl Br Br Cl Br Cl Br Br Br Br Br Br, ×4, 30.91, +1.0
Br Cl Br Br Fe Sc Sc Fe Br Br Br Br Br Br Br Br Br Cl Cl Cl Br Br Br Br Br Br Br Br Br Br Br Br, ×4, 30.90, +1.3
Br Br Br Br Fe Fe Sc Sc Br Br Br Br Br Br Br Br Br Br Br Br Cl Cl Cl Br Br Br Br Cl Br Br Br Br, ×4, 30.87, +0.6
Br Br Cl Br Fe Fe Sc Sc Br Br Br Br Br Br Br Br Br Br Br Br Cl Cl Cl Br Br Br Br Br Br Br Br Br, ×4, 30.83, +1.1
Br Cl Br Br Fe Sc Sc Fe Br Br Br Br Br Br Br Br Br Br Br Cl Br Br Cl Br Cl Br Br Br Br Br Br Br, Pm, ×2, 30.82, +0.7
Cl Br Cl Br Sc Fe Fe Sc Br Br Br Br Br Br Br Br Br Br Br Br Cl Br Br Br Br Br Br Cl Br Br Br Br, ×4, 30.88, +0.6
Cl Cl Cl Cl Sc Sc Fe Fe Br Br Br Br Br Br Br Br Br Br Br Br Br Br Br Br Br Br Br Br Br Br Br Br, P21, ×2, 30.87, 0.0
Br Cl Cl Br Sc Sc Fe Fe Br Br Br Br Br Br Br Br Br Br Br Br Br Br Cl Br Br Br Cl Br Br Br Br Br, ×4, 30.87, +1.2
Br Cl Cl Br Sc Fe Fe Sc Br Br Br Br Br Br Br Br Br Br Br Br Cl Cl Br Br Br Br Br Br Br Br Br Br, ×4, 30.83, +1.2
Br Br Br Cl Fe Sc Sc Fe Br Br Br Br Br Br Br Br Br Cl Br Br Br Br Cl Br Cl Br Br Br Br Br Br Br, ×4, 30.86, +1.1
Br Br Cl Cl Sc Fe Fe Sc Br Br Br Br Br Br Br Br Br Br Br Br Cl Br Br Br Br Cl Br Br Br Br Br Br, ×4, 30.86, +1.5
Br Br Cl Br Fe Fe Sc Sc Br Br Br Br Br Br Br Br Br Br Br Br Cl Br Cl Br Cl Br Br Br Br Br Br Br, ×4, 30.83, +1.1
Br Br Br Br Fe Fe Sc Sc Br Br Br Br Br Br Br Br Br Br Br Br Cl Br Cl Br Cl Br Br Cl Br Br Br Br, ×4, 30.88, +0.6
Br Cl Br Cl Fe Sc Sc Fe Br Br Br Br Br Br Br Br Br Br Br Br Br Br Cl Br Cl Br Br Br Br Br Br Br, ×4, 30.84, +0.4
Cl Br Cl Br Sc Sc Fe Fe Br Br Br Br Br Br Br Br Cl Br Br Br Br Br Br Br Br Br Cl Br Br Br Br Br, ×4, 30.89, +1.5
Br Cl Br Br Fe Sc Fe Sc Br Br Br Br Br Br Br Br Br Br Br Br Cl Br Br Br Br Cl Br Cl Br Br Br Br, ×4, 30.89, +0.8
Br Cl Br Br Fe Sc Sc Fe Br Br Br Br Br Br Br Br Br Cl Br Br Br Br Cl Br Br Cl Br Br Br Br Br Br, ×4, 30.85, +1.5
Br Cl Br Cl Fe Sc Sc Fe Br Br Br Br Br Br Br Br Br Br Br Br Br Br Cl Br Br Br Cl Br Br Br Br Br, ×4, 30.87, +0.5
Br Br Br Br Fe Fe Sc Sc Br Br Br Br Br Br Br Br Br Cl Cl Br Cl Br Br Br Br Br Br Cl Br Br Br Br, ×4, 30.91, +1.1
Br Br Cl Br Sc Fe Fe Sc Br Br Br Br Br Br Br Br Br Br Br Br Br Cl Br Br Br Cl Br Cl Br Br Br Br, ×4, 30.89, +1.3
Br Cl Br Br Fe Sc Sc Fe Br Br Br Br Br Cl Br Br Br Br Br Cl Br Br Cl Br Br Br Br Br Br Br Br Br, ×4, 30.88, +1.5
Cl Br Cl Br Sc Sc Fe Fe Br Br Br Br Br Br Br Br Cl Br Br Cl Br Br Br Br Br Br Br Br Br Br Br Br, ×4, 30.87, +1.5
Br Cl Cl Cl Sc Sc Fe Fe Br Br Br Br Br Br Br Br Br Br Br Br Br Br Cl Br Br Br Br Br Br Br Br Br, ×4, 30.85, +0.9
Br Cl Br Cl Fe Sc Fe Sc Br Br Br Br Br Br Cl Br Br Br Br Br Cl Br Br Br Br Br Br Br Br Br Br Br, ×4, 30.91, +1.4
Cl Br Cl Cl Sc Sc Fe Fe Br Br Br Br Br Br Br Br Cl Br Br Br Br Br Br Br Br Br Br Br Br Br Br Br, ×4, 30.86, +1.1
Br Cl Br Br Fe Sc Sc Fe Br Br Br Br Br Br Br Br Br Cl Cl Br Br Br Br Br Br Br Cl Br Br Br Br Br, ×4, 30.92, +1.2
Cl Cl Br Cl Sc Sc Fe Fe Br Br Br Br Br Br Br Br Br Br Br Br Cl Br Br Br Br Br Br Br Br Br Br Br, ×4, 30.88, +1.5
Br Cl Br Cl Fe Sc Fe Sc Br Br Br Br Br Br Br Br Br Br Br Cl Br Br Br Br Br Cl Br Br Br Br Br Br, ×4, 30.86, +1.5
Br Cl Br Cl Fe Sc Sc Fe Br Br Br Br Br Cl Br Br Br Br Br Br Br Br Cl Br Br Br Br Br Br Br Br Br, ×4, 30.91, +1.3
Cl Cl Br Br Sc Sc Fe Fe Br Br Br Br Br Br Br Br Cl Br Br Br Br Br Br Br Br Br Cl Br Br Br Br Br, ×4, 30.88, +1.3
Br Cl Cl Cl Sc Sc Fe Fe Br Br Br Br Br Br Br Br Br Br Br Br Br Br Br Br Br Br Cl Br Br Br Br Br, ×4, 30.90, +0.3
Br Cl Br Br Fe Sc Fe Sc Br Br Br Br Br Br Br Br Br Br Br Cl Cl Cl Br Br Br Br Br Br Br Br Br Br, P-1, ×2, 30.83, +1.0
Br Cl Cl Cl Sc Sc Fe Fe Br Br Br Br Br Br Br Br Br Br Br Br Br Br Br Br Cl Br Br Br Br Br Br Br, ×4, 30.87, +1.6
Br Cl Br Br Fe Sc Sc Fe Br Br Br Cl Br Br Br Br Br Cl Br Br Br Br Cl Br Br Br Br Br Br Br Br Br, ×4, 30.89, +1.4
Br Br Cl Br Sc Fe Fe Sc Br Br Br Br Br Br Br Br Br Br Br Br Cl Cl Br Br Br Br Br Cl Br Br Br Br, ×4, 30.87, +0.8
Cl Cl Cl Br Sc Fe Fe Sc Br Br Br Br Br Br Br Br Br Br Br Br Cl Br Br Br Br Br Br Br Br Br Br Br, ×4, 30.85, +1.0
Br Cl Cl Br Sc Sc Fe Fe Br Br Br Br Br Br Br Br Cl Cl Br Br Br Br Br Br Br Br Br Br Br Br Br Br, ×4, 30.86, +1.5
Br Br Br Cl Fe Sc Fe Sc Br Br Br Br Br Br Br Br Br Br Br Br Cl Br Br Br Br Cl Cl Br Br Br Br Br, ×4, 30.91, +1.3
Br Br Br Br Fe Fe Sc Sc Br Br Br Br Br Br Br Br Br Br Br Br Cl Br Cl Br Cl Cl Br Br Br Br Br Br, ×4, 30.85, +0.3
Cl Br Br Br Sc Fe Fe Sc Br Br Br Br Br Br Br Br Cl Br Br Br Cl Br Br Br Br Br Br Cl Br Br Br Br, ×4, 30.89, +1.5
Cl Br Br Br Sc Fe Sc Fe Br Br Br Br Br Br Br Br Cl Cl Br Br Br Br Cl Br Br Br Br Br Br Br Br Br, ×4, 30.86, +1.4
Br Cl Cl Br Sc Sc Fe Fe Br Br Br Br Br Br Br Br Br Br Br Br Br Br Br Cl Br Cl Br Br Br Br Br Br, ×4, 30.89, +1.5
Br Br Br Cl Fe Fe Sc Sc Br Br Br Br Br Br Br Br Br Cl Br Br Cl Br Cl Br Br Br Br Br Br Br Br Br, ×4, 30.88, +1.2
Br Br Br Br Fe Fe Sc Sc Br Br Br Br Br Br Br Br Br Br Cl Br Br Br Cl Br Cl Cl Br Br Br Br Br Br, ×4, 30.89, +1.2
Br Cl Br Br Fe Sc Sc Fe Cl Br Br Br Br Br Br Br Br Cl Br Br Br Br Cl Br Br Br Br Br Br Br Br Br, ×4, 30.90, +1.5
Br Br Cl Br Sc Fe Fe Sc Br Br Br Br Br Br Br Br Cl Br Br Br Br Cl Br Br Br Cl Br Br Br Br Br Br, ×4, 30.84, +1.3
Cl Br Cl Br Sc Fe Fe Sc Br Br Cl Br Br Br Br Br Br Br Br Br Cl Br Br Br Br Br Br Br Br Br Br Br, ×4, 30.90, +1.1
Br Cl Cl Br Sc Sc Fe Fe Br Br Br Br Cl Br Br Br Br Br Br Cl Br Br Br Br Br Br Br Br Br Br Br Br, ×4, 30.90, +1.5
Cl Cl Br Br Sc Sc Fe Fe Br Br Br Br Br Br Br Br Cl Br Br Cl Br Br Br Br Br Br Br Br Br Br Br Br, ×4, 30.84, +1.3
Br Br Cl Cl Sc Sc Fe Fe Br Br Br Br Br Br Br Br Cl Br Br Br Br Br Br Br Br Br Cl Br Br Br Br Br, ×4, 30.91, +1.1

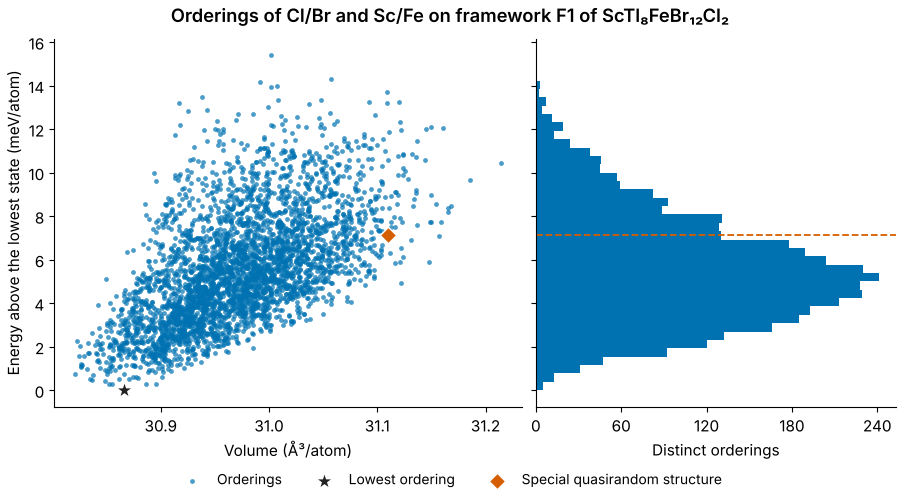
A sample of 3,680 orderings of Cl/Br and Sc/Fe in the 48-atom cell of framework F1, weighted towards low energies, lies from 0.0 to +15.4 meV/atom once relaxed. The special quasirandom structure lies at +7.1.
